# The vibrations under pressure: FrMnCl3, polymorph S46

The nominal charges in FrMnCl3 are Fr +1, Mn +2 and Cl -1.

The modes are from r²SCAN+rVV10 with a Hubbard U of 2.74 eV on Mn, in our DFT code. The log of the vibrations tells of the spins and the U.

Pressure shortens bonds and usually raises their frequencies, and a mode that falls instead may point to a coming distortion. The elastic constants and the atoms' shifts under strain, from strained cells, gave the cell and the atoms for a small pressure of each sign. Each of those cells then had its force constants calculated as the relaxed one had, by displacements of 0.015 Å in r²SCAN+rVV10 with a Hubbard U of 2.74 eV on Mn, in our DFT code.

## The squeezed cell

Its vectors, as rows in Å, are:

```
 0.0000   0.0000   6.1908
 7.2831   0.0000   0.0000
-3.6415   6.3073   0.0000
```

It returned this stress in GPa, positive in tension:

```
-0.2433   0.0000   0.0000
 0.0000  -0.2433   0.0000
 0.0000   0.0000  -0.2403
```

So its pressure is +0.2425 GPa from the relaxed cell's -0.0002, at a volume -1.20% from it. The largest force left on an atom is 0.5 meV/Å. Its displaced cells returned these forces in eV/Å, with the shifts in Å:

```
at rest
Cl1 -0.00044 -0.00025 0.00000
Cl2 0.00044 -0.00025 0.00000
Cl3 -0.00044 0.00025 0.00000
Cl4 0.00044 0.00025 0.00000
Cl5 0.00000 0.00051 0.00000
Cl6 0.00000 -0.00051 0.00000
Mn1 0.00000 0.00000 0.00000
Mn2 0.00000 0.00000 0.00000
Fr1 0.00000 0.00000 0.00000
Fr2 0.00000 0.00000 0.00000

Cl1 moved by 0.01143 0.00000 0.00971
Cl1 -0.05054 -0.01553 -0.03002
Cl2 0.01709 -0.00155 -0.00242
Cl3 -0.00305 0.00083 0.00985
Cl4 0.00157 0.00106 0.00101
Cl5 0.00269 0.00993 -0.00243
Cl6 0.00132 -0.00336 0.00974
Mn1 0.00875 0.00291 -0.00454
Mn2 0.02003 0.00935 0.01645
Fr1 0.00245 -0.00350 0.00018
Fr2 -0.00031 -0.00013 0.00218

Cl1 moved by -0.01143 0.00000 -0.00971
Cl1 0.05144 0.01613 0.03155
Cl2 -0.01636 0.00104 0.00250
Cl3 0.00215 -0.00037 -0.00986
Cl4 -0.00067 -0.00054 -0.00101
Cl5 -0.00266 -0.00889 0.00248
Cl6 -0.00138 0.00240 -0.00998
Mn1 -0.00865 -0.00288 0.00457
Mn2 -0.02185 -0.01058 -0.01804
Fr1 -0.00245 0.00352 -0.00018
Fr2 0.00042 0.00018 -0.00202

Mn1 moved by 0.01143 0.00000 0.00971
Cl1 0.00502 0.00078 -0.00082
Cl2 0.02366 -0.01147 0.01277
Cl3 0.02452 -0.01210 0.01432
Cl4 0.00609 0.00138 -0.00089
Cl5 0.00374 0.01110 0.00627
Cl6 0.00363 0.01029 0.00641
Mn1 -0.05403 0.00003 -0.07547
Mn2 -0.02048 0.00000 0.03676
Fr1 0.00392 -0.00002 0.00032
Fr2 0.00393 0.00002 0.00034

Fr1 moved by 0.01143 0.00000 0.00971
Cl1 0.00200 -0.00377 0.00018
Cl2 0.00290 0.00324 0.00018
Cl3 -0.00086 0.00044 0.00202
Cl4 0.00013 0.00013 0.00218
Cl5 0.00853 0.00051 0.00018
Cl6 -0.00009 -0.00056 0.00210
Mn1 0.00394 0.00004 0.00033
Mn2 0.00391 0.00003 0.00033
Fr1 -0.02179 -0.00006 -0.00858
Fr2 0.00133 -0.00001 0.00108
```

## The stretched cell

Its vectors, as rows in Å, are:

```
 0.0000   0.0000   6.2293
 7.3482   0.0000   0.0000
-3.6741   6.3637   0.0000
```

It returned this stress in GPa, positive in tension:

```
0.2261  0.0000  0.0000
0.0000  0.2261  0.0000
0.0000  0.0000  0.2292
```

So its pressure is -0.2270 GPa from the relaxed cell's -0.0002, at a volume +1.20% from it. The largest force left on an atom is 0.5 meV/Å. Its displaced cells returned these forces in eV/Å, with the shifts in Å:

```
at rest
Cl1 -0.00041 -0.00024 0.00000
Cl2 0.00041 -0.00024 0.00000
Cl3 -0.00041 0.00024 0.00000
Cl4 0.00041 0.00024 0.00000
Cl5 0.00000 0.00048 0.00000
Cl6 0.00000 -0.00048 0.00000
Mn1 0.00000 0.00000 0.00000
Mn2 0.00000 0.00000 0.00000
Fr1 0.00000 0.00000 0.00000
Fr2 0.00000 0.00000 0.00000

Cl1 moved by 0.01144 0.00000 0.00970
Cl1 -0.04871 -0.01532 -0.02875
Cl2 0.01671 -0.00147 -0.00244
Cl3 -0.00304 0.00080 0.00966
Cl4 0.00153 0.00105 0.00100
Cl5 0.00259 0.00969 -0.00246
Cl6 0.00121 -0.00326 0.00955
Mn1 0.00877 0.00282 -0.00430
Mn2 0.01931 0.00884 0.01583
Fr1 0.00214 -0.00286 0.00025
Fr2 -0.00051 -0.00028 0.00165

Cl1 moved by -0.01144 0.00000 -0.00970
Cl1 0.04966 0.01594 0.03026
Cl2 -0.01605 0.00099 0.00252
Cl3 0.00220 -0.00038 -0.00967
Cl4 -0.00069 -0.00056 -0.00101
Cl5 -0.00255 -0.00872 0.00251
Cl6 -0.00126 0.00236 -0.00979
Mn1 -0.00868 -0.00280 0.00432
Mn2 -0.02109 -0.01004 -0.01739
Fr1 -0.00214 0.00288 -0.00024
Fr2 0.00060 0.00032 -0.00152

Mn1 moved by 0.01144 0.00000 0.00970
Cl1 0.00509 0.00072 -0.00058
Cl2 0.02290 -0.01093 0.01215
Cl3 0.02377 -0.01157 0.01368
Cl4 0.00610 0.00129 -0.00065
Cl5 0.00391 0.01061 0.00607
Cl6 0.00381 0.00986 0.00621
Mn1 -0.05276 0.00002 -0.07341
Mn2 -0.02041 0.00000 0.03588
Fr1 0.00379 -0.00002 0.00031
Fr2 0.00380 0.00002 0.00033

Fr1 moved by 0.01144 0.00000 0.00970
Cl1 0.00172 -0.00311 0.00025
Cl2 0.00256 0.00262 0.00025
Cl3 -0.00102 0.00057 0.00152
Cl4 -0.00009 -0.00004 0.00165
Cl5 0.00711 0.00048 0.00025
Cl6 -0.00003 -0.00052 0.00158
Mn1 0.00381 0.00003 0.00032
Mn2 0.00378 0.00003 0.00032
Fr1 -0.01912 -0.00005 -0.00717
Fr2 0.00128 -0.00001 0.00103
```

## The modes' shifts

Each relaxed mode's eigenvector was applied to the two cells' dynamical matrices, which gives its frequency in each to first order and keeps the modes paired. The bulk modulus from the two cells is 0.4695/0.02400 = 19.6 GPa. For the highest mode the slope is (281.43 − 276.91)/0.4695 = 9.61 cm⁻¹ per GPa, and its Grüneisen parameter, the modulus times the slope over the frequency, is 19.6 × 9.61/279.1 = 0.67. An error bar is half the difference between the slopes from squeezing and from stretching, so it holds both the noise and the curvature.

| cm⁻¹ | Symmetry | Squeezed | Stretched | Slope (cm⁻¹ per GPa) | Grüneisen parameter | Kinetic energy and motion |
| --- | --- | --- | --- | --- | --- | --- |
| 33.18 | B1g | 34.47 | 31.92 | 5.44 ± 0.13 | 3.21 | Fr 100% |
| 43.36 | E2g | 44.34 | 42.38 | 4.18 ± 0.11 | 1.88 | Fr 97% |
| 44.83 | A2u | 47.05 | 42.65 | 9.37 ± 0.23 | 4.09 | Fr 42%, Cl 36%, Mn 22% |
| 67.25 | E1u | 69.34 | 65.19 | 8.84 ± 0.23 | 2.57 | Fr 41%, Cl 37%, Mn 22% |
| 78.84 | A2g | 81.58 | 76.14 | 11.58 ± 0.30 | 2.87 | Cl 100% |
| 92.94 | E2u | 93.24 | 92.66 | 1.24 ± 0.01 | 0.26 | Mn 78%, Cl 22% |
| 110.31 | B1u | 112.84 | 107.83 | 10.67 ± 0.25 | 1.89 | Cl 100% |
| 122.26 | E1g | 124.02 | 120.50 | 7.50 ± 0.23 | 1.20 | Cl 100% |
| 130.14 | E2g | 132.37 | 127.97 | 9.36 ± 0.18 | 1.41 | Cl 97% |
| 148.75 | E1u | 150.11 | 147.46 | 5.65 ± 0.01 | 0.74 | Cl 86% |
| 172.55 | A2u | 173.98 | 171.11 | 6.11 ± 0.22 | 0.69 | Mn 64%, Cl 36%; stretches Mn–Cl |
| 178.25 | B2u | 179.12 | 177.44 | 3.58 ± 0.03 | 0.39 | Cl 54%, Mn 46% |
| 179.79 | E2g | 181.44 | 178.20 | 6.89 ± 0.11 | 0.75 | Cl 100%; stretches Mn–Cl |
| 185.48 | E2u | 187.58 | 183.39 | 8.92 ± 0.30 | 0.94 | Cl 78%, Mn 22%; stretches Mn–Cl |
| 209.67 | B1g | 211.14 | 208.23 | 6.20 ± 0.16 | 0.58 | Cl 100% |
| 236.28 | E1u | 238.02 | 234.56 | 7.36 ± 0.21 | 0.61 | Mn 50%, Cl 50%; stretches Mn–Cl |
| 252.42 | A1g | 254.26 | 250.66 | 7.67 ± 0.09 | 0.59 | Cl 100%; stretches Mn–Cl |
| 279.15 | B2u | 281.43 | 276.91 | 9.61 ± 0.24 | 0.67 | Mn 54%, Cl 46%; stretches Mn–Cl |

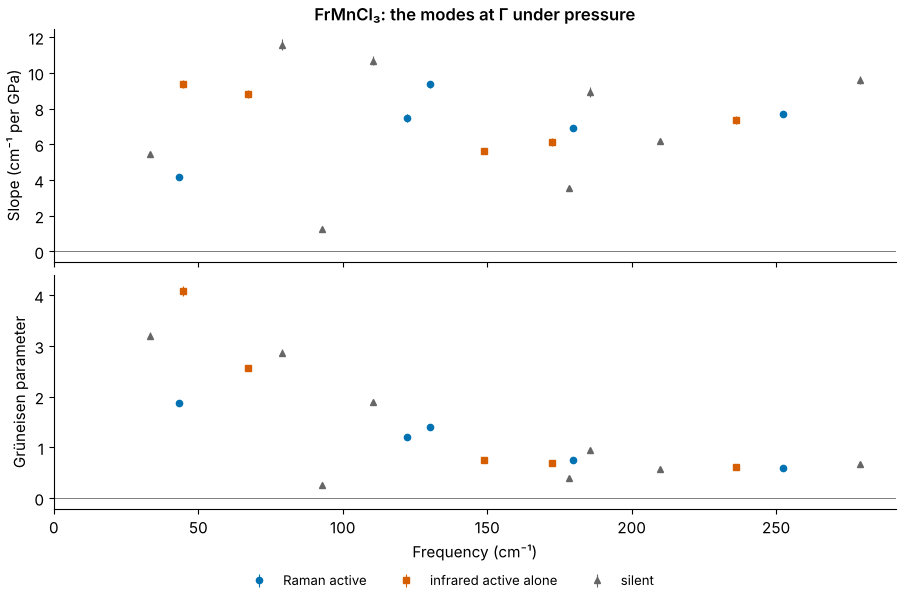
The slope with pressure (top) and the Grüneisen parameter (bottom) of each mode at Γ of polymorph S46 of FrMnCl3. An error bar is half the difference between the slopes from squeezing and from stretching.

The error bars are numerical, and rounded up. They leave out the functional's own error, which is usually the larger, and all effects of temperature.

```
Our DFT code, r²SCAN+rVV10+U with spin, the forces in the squeezed cell: 10 atoms (P6_3/mmc at rest), 4×4×4 k-points, 500 eV, 8 s (median of 5 runs) on one NVIDIA H100 GPU
Our DFT code, r²SCAN+rVV10+U with spin, the forces in the stretched cell: 10 atoms (P6_3/mmc at rest), 4×4×4 k-points, 500 eV, 8 s (median of 5 runs) on one NVIDIA H100 GPU
```
